# Permittivity and Born charges: CrGaS3O12, polymorph F1

The nominal charges in CrGaS3O12 are Cr +3, Ga +3, S +6 and O -2.

Polymorph F1 of CrGaS3O12 has several orderings, and each that is calculated stands for those nearest to it. At 300 K, ordering F1-1 (R-3) stands for 51% and ordering F1-3 (R3) stands for 45% of the polymorph. Orderings that stand for the other 3% weren't taken further.

## Ordering F1-1 (R-3)

### The electrons' response

A steady field polarises the electrons while the nuclei stay where they are. Density-functional perturbation theory gives that response, local fields included, here in HSE06 in our DFT code, starting from a mesh of 3×3×2 k-points. The cell is the one that was relaxed for the vibrations, in r²SCAN+rVV10 with a Hubbard U of 3.38 eV on Cr, and the axes are its Cartesian ones. The gap in this run is 5.26 eV.

It printed the following, with the sites numbered from 0 in the order O1, O2, O3, O4, O5, O6, O7, O8, O9, O10, O11, O12, O13, O14, O15, O16, O17, O18, O19, O20, O21, O22, O23, O24, S1, S2, S3, S4, S5, S6, Cr1, Cr2, Ga1, Ga2.

```
  ε∞ (high-frequency dielectric tensor):
        2.770236    -0.000096     0.000185
       -0.000096     2.769231     0.000143
        0.000185     0.000143     2.736022
  Born effective charges Z* (e; rows j = field, columns β = displacement):
    site 0:
        -1.14930   -0.39712   -0.44878
        -0.32031   -1.55894   -0.85229
        -0.33942   -0.74125   -2.24986
    site 1:
        -1.76718   -0.03648    0.96249
         0.04034   -0.94105    0.03763
         0.81166    0.07668   -2.24991
    site 2:
        -1.14588    0.31830   -0.51374
         0.39514   -1.56239    0.81472
        -0.47223    0.66458   -2.24982
    site 3:
        -1.32610    0.64933    0.36838
         1.00324   -2.47793   -0.76802
         0.61092   -0.90782   -1.25101
    site 4:
        -2.90554   -0.09141   -0.84920
         0.26247   -0.89847    0.06489
        -1.09160   -0.07521   -1.25090
    site 5:
        -1.47432   -1.08889    0.48084
        -0.73500   -2.32967    0.70310
         0.48072    0.98293   -1.25100
    site 6:
        -1.10692   -0.46475   -0.23627
        -0.33963   -2.61483   -0.54163
        -0.30585   -0.81490   -1.24047
    site 7:
        -2.58615   -0.51445    0.58719
        -0.38934   -1.13560    0.06628
         0.85852    0.14256   -1.24053
    site 8:
        -1.88955    0.79146   -0.35093
         0.91656   -1.83213    0.47540
        -0.55278    0.67230   -1.24050
    site 9:
        -1.45328    0.46586    0.67292
         0.69726   -1.56187   -0.96976
         0.67958   -0.78774   -1.85477
    site 10:
        -2.03822   -0.35953   -1.17621
        -0.12817   -0.97674   -0.09790
        -1.02189   -0.19473   -1.85478
    site 11:
        -1.03094   -0.45340    0.50332
        -0.22213   -1.98409    1.06756
         0.34237    0.98244   -1.85482
    site 12:
        -1.10692   -0.46475   -0.23627
        -0.33963   -2.61483   -0.54163
        -0.30585   -0.81490   -1.24047
    site 13:
        -2.58615   -0.51445    0.58719
        -0.38934   -1.13560    0.06628
         0.85852    0.14256   -1.24053
    site 14:
        -1.88955    0.79146   -0.35093
         0.91656   -1.83213    0.47540
        -0.55278    0.67230   -1.24050
    site 15:
        -2.03822   -0.35953   -1.17621
        -0.12817   -0.97674   -0.09790
        -1.02189   -0.19473   -1.85478
    site 16:
        -1.03094   -0.45340    0.50332
        -0.22213   -1.98409    1.06756
         0.34237    0.98245   -1.85482
    site 17:
        -1.45328    0.46586    0.67292
         0.69726   -1.56187   -0.96977
         0.67958   -0.78774   -1.85477
    site 18:
        -1.76718   -0.03648    0.96249
         0.04034   -0.94105    0.03763
         0.81166    0.07668   -2.24991
    site 19:
        -1.14588    0.31830   -0.51374
         0.39514   -1.56239    0.81472
        -0.47223    0.66458   -2.24982
    site 20:
        -1.14930   -0.39712   -0.44878
        -0.32031   -1.55894   -0.85229
        -0.33942   -0.74125   -2.24986
    site 21:
        -1.32610    0.64933    0.36838
         1.00324   -2.47793   -0.76802
         0.61092   -0.90782   -1.25101
    site 22:
        -2.90554   -0.09141   -0.84920
         0.26247   -0.89846    0.06489
        -1.09160   -0.07521   -1.25090
    site 23:
        -1.47432   -1.08889    0.48084
        -0.73500   -2.32967    0.70310
         0.48073    0.98293   -1.25100
    site 24:
         3.82255    0.65936   -0.29583
        -0.63200    4.46474    0.11888
        -0.85260   -0.05338    4.09116
    site 25:
         4.31585    0.91719    0.04505
        -0.37424    3.97132   -0.31575
         0.47244   -0.71158    4.09114
    site 26:
         4.29247    0.36107    0.25078
        -0.93042    3.99499    0.19690
         0.38007    0.76523    4.09098
    site 27:
         4.31585    0.91719    0.04505
        -0.37424    3.97132   -0.31575
         0.47244   -0.71158    4.09114
    site 28:
         4.29247    0.36107    0.25078
        -0.93042    3.99499    0.19691
         0.38007    0.76523    4.09098
    site 29:
         3.82255    0.65936   -0.29583
        -0.63200    4.46474    0.11888
        -0.85260   -0.05338    4.09116
    site 30:
         3.67867   -0.42874   -0.00001
         0.42871    3.67882    0.00008
         0.00003    0.00000    3.49543
    site 31:
         3.67867   -0.42874   -0.00001
         0.42871    3.67882    0.00008
         0.00003    0.00000    3.49543
    site 32:
         3.76385   -0.32778    0.00000
         0.32754    3.76383   -0.00009
         0.00004   -0.00011    4.01965
    site 33:
         3.76385   -0.32778    0.00000
         0.32754    3.76383   -0.00009
         0.00004   -0.00011    4.01965
  Z* charge neutrality: 3.275e-4 e pre-enforcement
```

The electronic permittivity ε∞, averaged over the crystal's symmetry, is:

```
2.7697  0.0000  0.0000
0.0000  2.7697  0.0000
0.0000  0.0000  2.7360
```

The principal values of the electronic permittivity ε∞ are 2.736, 2.770 and 2.770, with a mean of 2.758. Their square roots, 1.654, 1.664 and 1.664, are the refractive indices well below the gap and above the vibrations.

The log of the vibrations tells of the spins and the U.

With spin, this code has no perturbation theory for an electric field in r²SCAN, so that is in the hybrid HSE06, without a U, on the same structure and in the same spin order.

### Born charges

A Born charge Z*(αβ) is the dipole along α that appears for each Å that the atom moves along β, which is also the force along β in a field along α. The charges have to sum to zero over the cell. Our DFT code's raw ones missed that by 0.00033 e, which it took off itself. The printed tensors come to the following in e, for one atom of each site:

| Site | Atoms | Mean | Principal values of the symmetric part |
| --- | --- | --- | --- |
| O1 | 6 | -1.653 | -2.93 -1.10 -0.93 |
| O4 | 6 | -1.685 | -3.36 -0.91 -0.79 |
| O7 | 6 | -1.654 | -3.01 -1.07 -0.88 |
| O10 | 6 | -1.623 | -3.09 -0.97 -0.82 |
| S1 | 6 | 4.126 | 3.37 4.46 4.55 |
| Cr1 | 2 | 3.618 | 3.50 3.68 3.68 |
| Ga1 | 2 | 3.849 | 3.76 3.76 4.02 |

The mean Born charges are -1.65 on O (nominally -2), +4.13 on S (nominally +6), +3.62 on Cr (nominally +3) and +3.85 on Ga (nominally +3). A Born charge differs from the ion's own charge because electrons shift along the bonds as their lengths change. The nominal charges are only those assumed for the formula, and needn't be the ions' own.

### The lattice's part

In a slow field the ions move too, along the modes that were calculated for the vibrations at Γ. A mode with the mass-weighted eigenvector e has the dipole p(α) = Σ Z*(αβ) e(β)/√m, summed over the atoms, and adds 4π(e²/4πε₀) p(α) p(β)/(V ω²) to the permittivity, where e²/4πε₀ = 14.400 eV Å.

For the mode that adds most, at 361 cm⁻¹ (Eu), |p|² is 2.22239 e²/amu, summed over its partners, ω² is 0.48031 eV/Å²/amu and V is 412.71 Å³. So it adds 4π × 14.400 × 2.22239/(412.71 × 0.48031) = 2.029 to the trace, or 0.676 to the mean. All the real modes that carry a dipole follow.

| cm⁻¹ | Symmetry | Dipole p (e/√amu) | Δε xx | yy | zz | yz | xz | xy | Mean |
| --- | --- | --- | --- | --- | --- | --- | --- | --- | --- |
| 107.4 | Eu | -0.1015 0.0214 0.0000; 0.0214 0.1015 0.0000 | 0.111 | 0.111 | 0.000 | 0.000 | 0.000 | 0.000 | 0.074 |
| 120.2 | Au | 0.0000 0.0000 0.0790 | 0.000 | 0.000 | 0.052 | 0.000 | 0.000 | 0.000 | 0.017 |
| 157.9 | Au | 0.0000 0.0000 -0.2685 | 0.000 | 0.000 | 0.344 | 0.000 | 0.000 | 0.000 | 0.115 |
| 161.1 | Eu | 0.0024 0.1875 0.0000; -0.1875 0.0024 0.0000 | 0.162 | 0.162 | 0.000 | 0.000 | 0.000 | 0.000 | 0.108 |
| 185.9 | Eu | 0.4437 0.1548 0.0000; -0.1548 0.4437 0.0000 | 0.762 | 0.762 | 0.000 | 0.000 | 0.000 | 0.000 | 0.508 |
| 202.9 | Au | 0.0000 0.0000 -0.4853 | 0.000 | 0.000 | 0.682 | 0.000 | 0.000 | 0.000 | 0.227 |
| 228.9 | Eu | 0.1402 0.0144 0.0000; 0.0144 -0.1402 0.0000 | 0.045 | 0.045 | 0.000 | 0.000 | 0.000 | 0.000 | 0.030 |
| 247.6 | Au | 0.0000 0.0000 0.3806 | 0.000 | 0.000 | 0.282 | 0.000 | 0.000 | 0.000 | 0.094 |
| 265.1 | Eu | -0.0022 -0.2167 0.0000; 0.2167 -0.0022 0.0000 | 0.080 | 0.080 | 0.000 | 0.000 | 0.000 | 0.000 | 0.053 |
| 281.7 | Eu | 0.2657 0.3934 0.0000; 0.3934 -0.2657 0.0000 | 0.339 | 0.339 | 0.000 | 0.000 | 0.000 | 0.000 | 0.226 |
| 294.5 | Au | 0.0000 0.0000 0.2505 | 0.000 | 0.000 | 0.086 | 0.000 | 0.000 | 0.000 | 0.029 |
| 317.1 | Au | 0.0000 0.0000 0.3680 | 0.000 | 0.000 | 0.161 | 0.000 | 0.000 | 0.000 | 0.054 |
| 344.9 | Au | 0.0000 0.0000 1.0222 | 0.000 | 0.000 | 1.048 | 0.000 | 0.000 | 0.000 | 0.349 |
| 361.4 | Eu | -0.1296 -1.0461 0.0000; -1.0461 0.1296 0.0000 | 1.014 | 1.014 | 0.000 | 0.000 | 0.000 | 0.000 | 0.676 |
| 436.7 | Eu | -0.0213 0.1687 0.0000; 0.1687 0.0213 0.0000 | 0.018 | 0.018 | 0.000 | 0.000 | 0.000 | 0.000 | 0.012 |
| 459.0 | Au | 0.0000 0.0000 0.1100 | 0.000 | 0.000 | 0.007 | 0.000 | 0.000 | 0.000 | 0.002 |
| 476.9 | Eu | 0.0330 -0.3021 0.0000; -0.3021 -0.0330 0.0000 | 0.048 | 0.048 | 0.000 | 0.000 | 0.000 | 0.000 | 0.032 |
| 503.6 | Au | 0.0000 0.0000 -0.4888 | 0.000 | 0.000 | 0.112 | 0.000 | 0.000 | 0.000 | 0.037 |
| 588.2 | Eu | 0.1557 -0.3081 0.0000; 0.3081 0.1557 0.0000 | 0.041 | 0.041 | 0.000 | 0.000 | 0.000 | 0.000 | 0.027 |
| 606.1 | Au | 0.0000 0.0000 0.2750 | 0.000 | 0.000 | 0.025 | 0.000 | 0.000 | 0.000 | 0.008 |
| 622.5 | Eu | 0.1466 -0.3744 0.0000; 0.3744 0.1466 0.0000 | 0.050 | 0.050 | 0.000 | 0.000 | 0.000 | 0.000 | 0.033 |
| 623.8 | Au | 0.0000 0.0000 0.2222 | 0.000 | 0.000 | 0.015 | 0.000 | 0.000 | 0.000 | 0.005 |
| 663.4 | Au | 0.0000 0.0000 -0.5298 | 0.000 | 0.000 | 0.076 | 0.000 | 0.000 | 0.000 | 0.025 |
| 683.2 | Eu | -0.3886 0.0699 0.0000; 0.0699 0.3886 0.0000 | 0.040 | 0.040 | 0.000 | 0.000 | 0.000 | 0.000 | 0.027 |
| 1059.6 | Eu | 0.3064 0.5113 0.0000; -0.5113 0.3064 0.0000 | 0.038 | 0.038 | 0.000 | 0.000 | 0.000 | 0.000 | 0.025 |
| 1061.7 | Au | 0.0000 0.0000 -1.0389 | 0.000 | 0.000 | 0.114 | 0.000 | 0.000 | 0.000 | 0.038 |
| 1090.5 | Eu | -0.6725 1.4592 0.0000; -1.4592 -0.6725 0.0000 | 0.259 | 0.259 | 0.000 | 0.000 | 0.000 | 0.000 | 0.173 |
| 1118.7 | Eu | -1.4133 -0.9877 0.0000; -0.9877 1.4133 0.0000 | 0.283 | 0.283 | 0.000 | 0.000 | 0.000 | 0.000 | 0.189 |
| 1125.3 | Au | 0.0000 0.0000 -2.4584 | 0.000 | 0.000 | 0.569 | 0.000 | 0.000 | 0.000 | 0.190 |
| 1156.4 | Eu | -0.5312 1.2387 0.0000; -1.2387 -0.5312 0.0000 | 0.162 | 0.162 | 0.000 | 0.000 | 0.000 | 0.000 | 0.108 |
| 1238.5 | Au | 0.0000 0.0000 -0.1445 | 0.000 | 0.000 | 0.002 | 0.000 | 0.000 | 0.000 | 0.001 |
| 1275.3 | Au | 0.0000 0.0000 0.6635 | 0.000 | 0.000 | 0.032 | 0.000 | 0.000 | 0.000 | 0.011 |

With ε∞, the static permittivity is:

```
6.221  0.000  0.000
0.000  6.221  0.000
0.000  0.000  6.342
```

Its principal values are 6.22, 6.22 and 6.34, with a mean of 6.26, of which the lattice gives 56%. It is the value at fixed cell shape, harmonic and at 0 K.

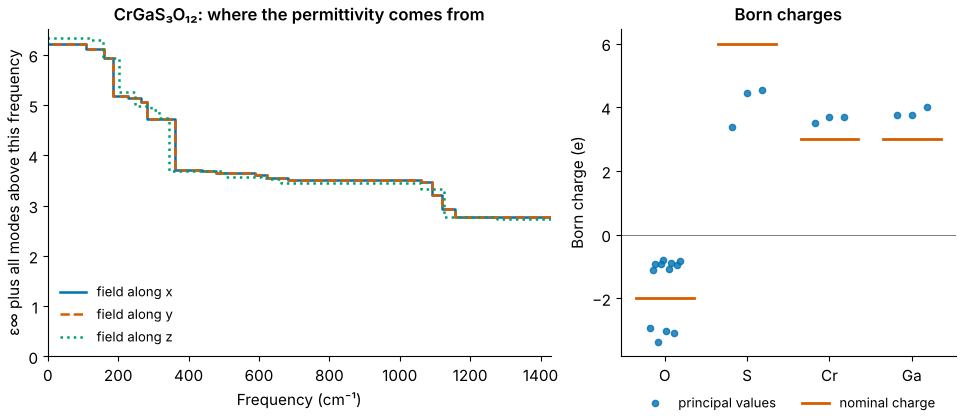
Left: the diagonal entries of the permittivity of ordering F1-1 (R-3), as ε∞ plus what each real polar mode adds, summed from the highest mode down, so that they reach the static values at zero frequency. Right: the three principal values of the Born charge of each site, by element.

### Longitudinal modes

A long longitudinal wave of polarisation carries its own field, which stiffens it. For a wave along the unit vector q, the dynamical matrix gains 4π(e²/4πε₀) (q·p)(q·p)′/(V q·ε∞·q) between any two polar modes. The table has the polar modes' frequencies in cm⁻¹, in order, without that field and for waves along each axis. A row needn't be one mode throughout, since the field mixes them.

| No field | q along x | q along y | q along z |
| --- | --- | --- | --- |
| 107.4 | 107.4 | 107.4 | 107.4 |
| 107.4 | 108.3 | 108.3 | 107.4 |
| 120.2 | 120.2 | 120.2 | 120.6 |
| 157.9 | 157.9 | 157.9 | 161.1 |
| 161.1 | 161.1 | 161.1 | 161.1 |
| 161.1 | 162.5 | 162.5 | 161.4 |
| 185.9 | 185.9 | 185.9 | 185.9 |
| 185.9 | 197.6 | 197.6 | 185.9 |
| 202.9 | 202.9 | 202.9 | 213.2 |
| 228.9 | 228.9 | 228.9 | 228.9 |
| 228.9 | 229.9 | 229.9 | 228.9 |
| 247.6 | 247.6 | 247.6 | 254.0 |
| 265.1 | 265.1 | 265.1 | 265.1 |
| 265.1 | 266.4 | 266.4 | 265.1 |
| 281.7 | 281.7 | 281.7 | 281.7 |
| 281.7 | 290.1 | 290.1 | 281.7 |
| 294.5 | 294.5 | 294.5 | 296.1 |
| 317.1 | 317.1 | 317.1 | 319.7 |
| 344.9 | 344.9 | 344.9 | 361.4 |
| 361.4 | 361.4 | 361.4 | 361.4 |
| 361.4 | 409.5 | 409.5 | 397.4 |
| 436.7 | 436.7 | 436.7 | 436.7 |
| 436.7 | 439.2 | 439.2 | 436.7 |
| 459.0 | 459.0 | 459.0 | 459.6 |
| 476.9 | 476.9 | 476.9 | 476.9 |
| 476.9 | 482.0 | 482.0 | 476.9 |
| 503.6 | 503.6 | 503.6 | 514.0 |
| 588.2 | 588.2 | 588.2 | 588.2 |
| 588.2 | 591.6 | 591.6 | 588.2 |
| 606.1 | 606.1 | 606.1 | 608.2 |
| 622.5 | 622.5 | 622.5 | 622.5 |
| 622.5 | 623.8 | 623.8 | 622.5 |
| 623.8 | 627.6 | 627.6 | 625.3 |
| 663.4 | 663.4 | 663.4 | 671.9 |
| 683.2 | 683.2 | 683.2 | 683.2 |
| 683.2 | 687.7 | 687.7 | 683.2 |
| 1059.6 | 1059.6 | 1059.6 | 1059.6 |
| 1059.6 | 1061.4 | 1061.4 | 1059.6 |
| 1061.7 | 1061.7 | 1061.7 | 1068.9 |
| 1090.5 | 1090.5 | 1090.5 | 1090.5 |
| 1090.5 | 1101.3 | 1101.3 | 1090.5 |
| 1118.7 | 1118.7 | 1118.7 | 1118.7 |
| 1118.7 | 1125.3 | 1125.3 | 1118.7 |
| 1125.3 | 1142.7 | 1142.7 | 1156.4 |
| 1156.4 | 1156.4 | 1156.4 | 1156.4 |
| 1156.4 | 1238.5 | 1238.5 | 1232.5 |
| 1238.5 | 1269.7 | 1269.7 | 1242.4 |
| 1275.3 | 1275.3 | 1275.3 | 1305.6 |

The Lyddane–Sachs–Teller relation checks the bookkeeping: the product of the squared frequencies with the field, over that without it, has to equal ε(0)/ε∞ along q. Along x the product is 2.246, and 6.221/2.770 = 2.246. Along y the product is 2.246, and 6.221/2.770 = 2.246. Along z the product is 2.318, and 6.342/2.736 = 2.318.

Over all directions the highest polar vibration reaches 1306 cm⁻¹, against 1275 without the field.

### Error bars

The response was calculated again on the same structure on a mesh of 3×3×3, to see how much rests on the k-points. That run printed:

```
  ε∞ (high-frequency dielectric tensor):
        2.770227    -0.000000    -0.000000
       -0.000000     2.770227    -0.000000
       -0.000000    -0.000000     2.737657
  Born effective charges Z* (e; rows j = field, columns β = displacement):
    site 0:
        -1.14930   -0.39712   -0.44876
        -0.32024   -1.55895   -0.85229
        -0.33937   -0.74133   -2.24987
    site 1:
        -1.76716   -0.03648    0.96248
         0.04039   -0.94109    0.03750
         0.81170    0.07676   -2.24987
    site 2:
        -1.14591    0.31829   -0.51372
         0.39516   -1.56234    0.81478
        -0.47233    0.66457   -2.24986
    site 3:
        -1.32610    0.64933    0.36838
         1.00330   -2.47787   -0.76790
         0.61098   -0.90786   -1.25092
    site 4:
        -2.90554   -0.09141   -0.84921
         0.26256   -0.89843    0.06493
        -1.09172   -0.07519   -1.25092
    site 5:
        -1.47432   -1.08887    0.48083
        -0.73490   -2.32965    0.70297
         0.48074    0.98305   -1.25092
    site 6:
        -1.10691   -0.46475   -0.23627
        -0.33958   -2.61484   -0.54162
        -0.30589   -0.81500   -1.24047
    site 7:
        -2.58614   -0.51445    0.58719
        -0.38928   -1.13561    0.06619
         0.85875    0.14259   -1.24047
    site 8:
        -1.88957    0.79144   -0.35092
         0.91662   -1.83217    0.47543
        -0.55287    0.67240   -1.24047
    site 9:
        -1.45328    0.46586    0.67292
         0.69723   -1.56167   -0.96969
         0.67953   -0.78766   -1.85472
    site 10:
        -2.03821   -0.35952   -1.17623
        -0.12815   -0.97674   -0.09792
        -1.02190   -0.19467   -1.85472
    site 11:
        -1.03094   -0.45340    0.50332
        -0.22202   -1.98401    1.06761
         0.34236    0.98232   -1.85472
    site 12:
        -1.10691   -0.46475   -0.23627
        -0.33958   -2.61484   -0.54162
        -0.30589   -0.81500   -1.24047
    site 13:
        -2.58614   -0.51445    0.58719
        -0.38928   -1.13561    0.06619
         0.85875    0.14259   -1.24047
    site 14:
        -1.88957    0.79144   -0.35092
         0.91662   -1.83217    0.47543
        -0.55287    0.67240   -1.24047
    site 15:
        -2.03821   -0.35952   -1.17623
        -0.12815   -0.97674   -0.09792
        -1.02190   -0.19467   -1.85472
    site 16:
        -1.03094   -0.45340    0.50332
        -0.22202   -1.98401    1.06761
         0.34236    0.98232   -1.85472
    site 17:
        -1.45328    0.46586    0.67292
         0.69724   -1.56167   -0.96969
         0.67953   -0.78766   -1.85472
    site 18:
        -1.76716   -0.03648    0.96248
         0.04039   -0.94109    0.03750
         0.81170    0.07676   -2.24986
    site 19:
        -1.14591    0.31829   -0.51372
         0.39516   -1.56234    0.81478
        -0.47233    0.66457   -2.24986
    site 20:
        -1.14930   -0.39712   -0.44876
        -0.32024   -1.55895   -0.85229
        -0.33937   -0.74133   -2.24986
    site 21:
        -1.32610    0.64933    0.36838
         1.00330   -2.47787   -0.76790
         0.61098   -0.90786   -1.25092
    site 22:
        -2.90554   -0.09141   -0.84921
         0.26256   -0.89843    0.06493
        -1.09172   -0.07519   -1.25092
    site 23:
        -1.47432   -1.08887    0.48083
        -0.73490   -2.32965    0.70297
         0.48074    0.98305   -1.25092
    site 24:
         3.82255    0.65935   -0.29584
        -0.63238    4.46470    0.11876
        -0.85289   -0.05332    4.09099
    site 25:
         4.31584    0.91718    0.04507
        -0.37455    3.97141   -0.31558
         0.47262   -0.71196    4.09099
    site 26:
         4.29248    0.36107    0.25077
        -0.93067    3.99477    0.19682
         0.38027    0.76528    4.09099
    site 27:
         4.31584    0.91718    0.04507
        -0.37455    3.97141   -0.31558
         0.47262   -0.71196    4.09099
    site 28:
         4.29248    0.36107    0.25077
        -0.93067    3.99477    0.19682
         0.38027    0.76528    4.09099
    site 29:
         3.82255    0.65935   -0.29584
        -0.63238    4.46470    0.11876
        -0.85289   -0.05332    4.09099
    site 30:
         3.67866   -0.42874   -0.00000
         0.42874    3.67866   -0.00000
        -0.00000   -0.00000    3.49522
    site 31:
         3.67866   -0.42874   -0.00000
         0.42874    3.67866   -0.00000
        -0.00000   -0.00000    3.49522
    site 32:
         3.76385   -0.32778    0.00000
         0.32778    3.76385   -0.00000
         0.00000   -0.00000    4.01972
    site 33:
         3.76385   -0.32778    0.00000
         0.32778    3.76385   -0.00000
         0.00000   -0.00000    4.01972
  Z* charge neutrality: 3.207e-4 e pre-enforcement
```

Its mean ε∞ is 2.7594, and its Born charges differ from the first run's by at most 0.001 e.

The mean of ε∞ is 2.76 ± 0.01. Worked out again, it changes by 0.001 with the field's response from the other k-mesh.

The mean static permittivity is 6.26 ± 0.02. Worked out again, it changes by 0.011 with every frequency raised by 0.03%, as the tests moved the first frozen mode, with its noise added in quadrature; by 0.001 with the field's response from the other k-mesh. In quadrature those give 0.011.

The error bars are numerical, and rounded up. They leave out the functional's own error, which is usually the larger, and all effects of temperature.

## Ordering F1-3 (R3)

### The electrons' response

A steady field polarises the electrons while the nuclei stay where they are. Density-functional perturbation theory gives that response, local fields included, here in HSE06 in our DFT code, starting from a mesh of 3×3×2 k-points. The cell is the one that was relaxed for the vibrations, in r²SCAN+rVV10 with a Hubbard U of 3.38 eV on Cr, and the axes are its Cartesian ones. The gap in this run is 5.08 eV.

It printed the following, with the sites numbered from 0 in the order O1, O2, O3, O4, O5, O6, O7, O8, O9, O10, O11, O12, O13, O14, O15, O16, O17, O18, O19, O20, O21, O22, O23, O24, S1, S2, S3, S4, S5, S6, Cr1, Cr2, Ga1, Ga2.

```
  ε∞ (high-frequency dielectric tensor):
        2.768373    -0.000425    -0.000263
       -0.000425     2.768867    -0.000190
       -0.000263    -0.000190     2.755067
  Born effective charges Z* (e; rows j = field, columns β = displacement):
    site 0:
        -1.83413   -0.00414   -1.08406
        -0.13235   -0.97600   -0.04524
        -0.74071    0.10383   -2.13520
    site 1:
        -1.13137   -0.27338    0.50271
        -0.40159   -1.67892    0.96162
         0.46018    0.58960   -2.13502
    site 2:
        -1.24968    0.46975    0.58128
         0.34166   -1.56039   -0.91627
         0.28052   -0.69330   -2.13538
    site 3:
        -1.44058    0.96120   -0.46864
         0.72109   -2.42313    0.71918
        -0.49102    1.09486   -1.27372
    site 4:
        -1.44882   -0.72597   -0.38879
        -0.96588   -2.41462   -0.76582
        -0.70271   -0.97300   -1.27418
    site 5:
        -2.90592    0.12476    0.85735
        -0.11535   -0.95778    0.04640
         1.19384   -0.12213   -1.27391
    site 6:
        -2.56333    0.51627   -0.56565
         0.53470   -1.16201    0.06684
        -0.75611    0.12626   -1.24922
    site 7:
        -1.96739   -0.87876    0.34068
        -0.86041   -1.75813    0.45647
         0.48733    0.59172   -1.24896
    site 8:
        -1.05734    0.33501    0.22495
         0.35330   -2.66797   -0.52343
         0.26876   -0.71802   -1.24930
    site 9:
        -1.02662    0.47685   -0.48035
         0.25272   -1.89351    0.95940
        -0.32737    1.06785   -1.96285
    site 10:
        -1.36070   -0.44559   -0.59059
        -0.66969   -1.55916   -0.89579
        -0.76115   -0.81754   -1.96322
    site 11:
        -1.99282    0.30481    1.07123
         0.08054   -0.92738   -0.06339
         1.08856   -0.25023   -1.96296
    site 12:
        -2.82017    0.55207   -0.70734
         0.31462   -0.98029    0.02487
        -1.11775    0.17210   -1.19887
    site 13:
        -1.81552   -0.89472    0.37513
        -1.13230   -1.98493    0.60006
         0.70785    0.88166   -1.19868
    site 14:
        -1.06482    0.69877    0.33219
         0.46120   -2.73535   -0.62511
         0.40966   -1.05405   -1.19895
    site 15:
        -1.52968   -0.34970   -0.56234
        -0.53348   -1.49178   -0.69380
        -0.57901   -0.65681   -1.81516
    site 16:
        -1.88388    0.32909    0.88213
         0.14522   -1.13780   -0.14003
         0.85828   -0.17294   -1.81494
    site 17:
        -1.11884    0.29628   -0.31965
         0.11249   -1.90293    0.83394
        -0.27928    0.82971   -1.81482
    site 18:
        -1.03987   -0.41782    0.63264
        -0.50215   -1.66058    1.08075
         0.54527    0.87145   -2.35355
    site 19:
        -1.10702    0.54075    0.61965
         0.45644   -1.59305   -1.08808
         0.48209   -0.90788   -2.35390
    site 20:
        -1.90370    0.00337   -1.25223
        -0.08106   -0.79680    0.00758
        -1.02751    0.03651   -2.35381
    site 21:
        -1.48533    0.90825   -0.41603
         0.57755   -2.19198    0.57159
        -0.37536    0.79875   -1.28535
    site 22:
        -1.37169   -0.51194   -0.28700
        -0.84272   -2.30531   -0.64634
        -0.50419   -0.72468   -1.28564
    site 23:
        -2.65855    0.09977    0.70306
        -0.23107   -1.01856    0.07462
         0.87951   -0.07430   -1.28546
    site 24:
         4.39461   -0.66029    0.26158
         0.46131    3.68241   -0.28473
        -0.40327   -0.44149    4.36908
    site 25:
         3.94653   -0.20241   -0.37740
         0.91909    4.12991   -0.08443
        -0.18059    0.57013    4.36939
    site 26:
         3.77362   -0.81910    0.11544
         0.30224    4.30279    0.36900
         0.58393   -0.12854    4.36939
    site 27:
         4.18465   -0.61614   -0.32866
         0.65369    4.34677   -0.03232
        -0.52904    1.00509    3.85591
    site 28:
         4.28990   -0.71410    0.13650
         0.55535    4.24170    0.30090
         1.13500   -0.04401    3.85601
    site 29:
         4.32242   -0.57408    0.19210
         0.69584    4.20917   -0.26839
        -0.60588   -0.96070    3.85564
    site 30:
         3.61072    0.19357    0.00006
        -0.19330    3.61060   -0.00001
         0.00015    0.00009    3.90613
    site 31:
         3.62447    0.48213   -0.00006
        -0.48206    3.62430   -0.00008
        -0.00004   -0.00009    3.71674
    site 32:
         3.80957    0.42713   -0.00002
        -0.42715    3.80965   -0.00003
        -0.00004    0.00007    3.69847
    site 33:
         3.82129    0.36831    0.00016
        -0.36854    3.82106    0.00006
         0.00007   -0.00001    3.82628
  Z* charge neutrality: 4.018e-4 e pre-enforcement
```

The electronic permittivity ε∞, averaged over the crystal's symmetry, is:

```
2.7686  0.0000  0.0000
0.0000  2.7686  0.0000
0.0000  0.0000  2.7551
```

The principal values of the electronic permittivity ε∞ are 2.755, 2.769 and 2.769, with a mean of 2.764. Their square roots, 1.660, 1.664 and 1.664, are the refractive indices well below the gap and above the vibrations.

The log of the vibrations tells of the spins and the U.

With spin, this code has no perturbation theory for an electric field in r²SCAN, so that is in the hybrid HSE06, without a U, on the same structure and in the same spin order.

### Born charges

A Born charge Z*(αβ) is the dipole along α that appears for each Å that the atom moves along β, which is also the force along β in a field along α. The charges have to sum to zero over the cell. Our DFT code's raw ones missed that by 0.0004 e, which it took off itself. The printed tensors come to the following in e, for one atom of each site:

| Site | Atoms | Mean | Principal values of the symmetric part |
| --- | --- | --- | --- |
| O1 | 3 | -1.648 | -2.91 -1.10 -0.94 |
| O4 | 3 | -1.713 | -3.40 -0.96 -0.77 |
| O7 | 3 | -1.658 | -2.99 -1.10 -0.88 |
| O10 | 3 | -1.628 | -3.09 -0.92 -0.87 |
| O13 | 3 | -1.666 | -3.31 -0.95 -0.74 |
| O16 | 3 | -1.612 | -2.77 -1.11 -0.96 |
| O19 | 3 | -1.685 | -3.29 -0.98 -0.79 |
| O22 | 3 | -1.654 | -3.02 -1.02 -0.92 |
| S1 | 3 | 4.149 | 3.51 4.41 4.53 |
| S4 | 3 | 4.129 | 3.38 4.27 4.74 |
| Cr1 | 1 | 3.709 | 3.61 3.61 3.91 |
| Cr2 | 1 | 3.655 | 3.62 3.62 3.72 |
| Ga1 | 1 | 3.773 | 3.70 3.81 3.81 |
| Ga2 | 1 | 3.823 | 3.82 3.82 3.83 |

The mean Born charges are -1.66 on O (nominally -2), +4.14 on S (nominally +6), +3.68 on Cr (nominally +3) and +3.80 on Ga (nominally +3). A Born charge differs from the ion's own charge because electrons shift along the bonds as their lengths change. The nominal charges are only those assumed for the formula, and needn't be the ions' own.

### The lattice's part

In a slow field the ions move too, along the modes that were calculated for the vibrations at Γ. A mode with the mass-weighted eigenvector e has the dipole p(α) = Σ Z*(αβ) e(β)/√m, summed over the atoms, and adds 4π(e²/4πε₀) p(α) p(β)/(V ω²) to the permittivity, where e²/4πε₀ = 14.400 eV Å.

For the mode that adds most, at 373 cm⁻¹ (E), |p|² is 1.36460 e²/amu, summed over its partners, ω² is 0.51095 eV/Å²/amu and V is 412.31 Å³. So it adds 4π × 14.400 × 1.36460/(412.31 × 0.51095) = 1.172 to the trace, or 0.391 to the mean. All the real modes that carry a dipole follow.

| cm⁻¹ | Symmetry | Dipole p (e/√amu) | Δε xx | yy | zz | yz | xz | xy | Mean |
| --- | --- | --- | --- | --- | --- | --- | --- | --- | --- |
| 83.8 | E | -0.0102 0.0193 0.0000; 0.0193 0.0102 0.0000 | 0.008 | 0.008 | 0.000 | 0.000 | 0.000 | 0.000 | 0.005 |
| 107.0 | E | -0.0084 -0.0982 0.0000; -0.0982 0.0084 0.0000 | 0.101 | 0.101 | 0.000 | 0.000 | 0.000 | 0.000 | 0.067 |
| 121.0 | A | 0.0000 0.0000 0.0459 | 0.000 | 0.000 | 0.017 | 0.000 | 0.000 | 0.000 | 0.006 |
| 123.3 | E | 0.0188 -0.0280 0.0000; -0.0280 -0.0188 0.0000 | 0.009 | 0.009 | 0.000 | 0.000 | 0.000 | 0.000 | 0.006 |
| 127.0 | A | 0.0000 0.0000 0.0183 | 0.000 | 0.000 | 0.002 | 0.000 | 0.000 | 0.000 | 0.001 |
| 156.0 | E | -0.0127 -0.0104 0.0000; 0.0104 -0.0127 0.0000 | 0.001 | 0.001 | 0.000 | 0.000 | 0.000 | 0.000 | 0.001 |
| 156.8 | A | 0.0000 0.0000 0.2257 | 0.000 | 0.000 | 0.247 | 0.000 | 0.000 | 0.000 | 0.082 |
| 164.4 | A | 0.0000 0.0000 0.1126 | 0.000 | 0.000 | 0.056 | 0.000 | 0.000 | 0.000 | 0.019 |
| 167.4 | E | -0.0870 -0.0160 0.0000; 0.0160 -0.0870 0.0000 | 0.033 | 0.033 | 0.000 | 0.000 | 0.000 | 0.000 | 0.022 |
| 178.8 | E | -0.2620 -0.1457 0.0000; -0.1457 0.2620 0.0000 | 0.335 | 0.335 | 0.000 | 0.000 | 0.000 | 0.000 | 0.224 |
| 180.6 | A | 0.0000 0.0000 0.2483 | 0.000 | 0.000 | 0.226 | 0.000 | 0.000 | 0.000 | 0.075 |
| 190.3 | E | -0.0164 -0.3642 0.0000; 0.3642 -0.0164 0.0000 | 0.438 | 0.438 | 0.000 | 0.000 | 0.000 | 0.000 | 0.292 |
| 203.4 | E | -0.0498 -0.0200 0.0000; 0.0200 -0.0498 0.0000 | 0.008 | 0.008 | 0.000 | 0.000 | 0.000 | 0.000 | 0.006 |
| 203.5 | A | 0.0000 0.0000 -0.3754 | 0.000 | 0.000 | 0.406 | 0.000 | 0.000 | 0.000 | 0.135 |
| 215.7 | A | 0.0000 0.0000 -0.1618 | 0.000 | 0.000 | 0.067 | 0.000 | 0.000 | 0.000 | 0.022 |
| 226.6 | E | -0.0892 0.2757 0.0000; -0.2757 -0.0892 0.0000 | 0.195 | 0.195 | 0.000 | 0.000 | 0.000 | 0.000 | 0.130 |
| 234.4 | A | 0.0000 0.0000 -0.1947 | 0.000 | 0.000 | 0.082 | 0.000 | 0.000 | 0.000 | 0.027 |
| 239.4 | A | 0.0000 0.0000 0.4269 | 0.000 | 0.000 | 0.379 | 0.000 | 0.000 | 0.000 | 0.126 |
| 261.9 | E | -0.1335 0.1371 0.0000; -0.1371 -0.1335 0.0000 | 0.064 | 0.064 | 0.000 | 0.000 | 0.000 | 0.000 | 0.042 |
| 264.8 | A | 0.0000 0.0000 0.0012 | 0.000 | 0.000 | 0.000 | 0.000 | 0.000 | 0.000 | 0.000 |
| 276.5 | E | -0.0640 0.1876 0.0000; -0.1876 -0.0640 0.0000 | 0.061 | 0.061 | 0.000 | 0.000 | 0.000 | 0.000 | 0.041 |
| 291.3 | A | 0.0000 0.0000 -0.2485 | 0.000 | 0.000 | 0.087 | 0.000 | 0.000 | 0.000 | 0.029 |
| 291.9 | E | 0.0288 -0.2309 0.0000; -0.2309 -0.0288 0.0000 | 0.076 | 0.076 | 0.000 | 0.000 | 0.000 | 0.000 | 0.051 |
| 301.4 | A | 0.0000 0.0000 0.1081 | 0.000 | 0.000 | 0.015 | 0.000 | 0.000 | 0.000 | 0.005 |
| 308.3 | E | 0.2934 -0.5046 0.0000; -0.5046 -0.2934 0.0000 | 0.428 | 0.428 | 0.000 | 0.000 | 0.000 | 0.000 | 0.285 |
| 325.1 | A | 0.0000 0.0000 0.0146 | 0.000 | 0.000 | 0.000 | 0.000 | 0.000 | 0.000 | 0.000 |
| 346.1 | A | 0.0000 -0.0001 0.7926 | 0.000 | 0.000 | 0.626 | 0.000 | 0.000 | 0.000 | 0.209 |
| 350.8 | E | 0.4084 0.0282 0.0000; -0.0282 0.4084 0.0000 | 0.163 | 0.163 | 0.000 | 0.000 | 0.000 | 0.000 | 0.108 |
| 358.8 | A | 0.0000 0.0001 -0.7499 | 0.000 | 0.000 | 0.521 | 0.000 | 0.000 | 0.000 | 0.174 |
| 372.8 | E | 0.8244 -0.0515 0.0000; 0.0515 0.8244 0.0001 | 0.586 | 0.586 | 0.000 | 0.000 | 0.000 | 0.000 | 0.391 |
| 438.5 | E | 0.1994 0.1120 0.0000; -0.1120 0.1994 0.0000 | 0.032 | 0.032 | 0.000 | 0.000 | 0.000 | 0.000 | 0.022 |
| 457.1 | E | -0.1118 0.0408 0.0000; 0.0408 0.1118 0.0000 | 0.008 | 0.008 | 0.000 | 0.000 | 0.000 | 0.000 | 0.005 |
| 462.4 | A | 0.0000 0.0000 -0.0473 | 0.000 | 0.000 | 0.001 | 0.000 | 0.000 | 0.000 | 0.000 |
| 468.8 | E | 0.1168 -0.1567 0.0000; -0.1567 -0.1168 0.0000 | 0.021 | 0.021 | 0.000 | 0.000 | 0.000 | 0.000 | 0.014 |
| 473.0 | A | 0.0000 0.0000 -0.2206 | 0.000 | 0.000 | 0.026 | 0.000 | 0.000 | 0.000 | 0.009 |
| 475.9 | A | 0.0000 0.0000 0.0648 | 0.000 | 0.000 | 0.002 | 0.000 | 0.000 | 0.000 | 0.001 |
| 487.8 | E | 0.1709 -0.0752 0.0000; 0.0752 0.1709 0.0000 | 0.017 | 0.017 | 0.000 | 0.000 | 0.000 | 0.000 | 0.012 |
| 493.9 | A | 0.0000 0.0000 0.3584 | 0.000 | 0.000 | 0.063 | 0.000 | 0.000 | 0.000 | 0.021 |
| 589.0 | E | -0.3438 0.0624 0.0000; 0.0624 0.3438 0.0000 | 0.042 | 0.042 | 0.000 | 0.000 | 0.000 | 0.000 | 0.028 |
| 595.2 | E | 0.1272 0.0100 0.0000; -0.0100 0.1272 0.0000 | 0.005 | 0.005 | 0.000 | 0.000 | 0.000 | 0.000 | 0.004 |
| 603.1 | A | 0.0000 0.0000 0.2239 | 0.000 | 0.000 | 0.016 | 0.000 | 0.000 | 0.000 | 0.005 |
| 606.8 | A | 0.0000 0.0000 -0.1195 | 0.000 | 0.000 | 0.005 | 0.000 | 0.000 | 0.000 | 0.002 |
| 624.4 | E | -0.4313 0.0321 0.0000; 0.0321 0.4313 0.0000 | 0.057 | 0.057 | 0.000 | 0.000 | 0.000 | 0.000 | 0.038 |
| 624.8 | A | 0.0000 0.0000 -0.2129 | 0.000 | 0.000 | 0.014 | 0.000 | 0.000 | 0.000 | 0.005 |
| 629.8 | E | -0.0682 0.0779 0.0000; -0.0779 -0.0682 0.0000 | 0.003 | 0.003 | 0.000 | 0.000 | 0.000 | 0.000 | 0.002 |
| 633.3 | A | 0.0000 0.0000 0.0545 | 0.000 | 0.000 | 0.001 | 0.000 | 0.000 | 0.000 | 0.000 |
| 660.5 | A | 0.0000 0.0000 0.5682 | 0.000 | 0.000 | 0.088 | 0.000 | 0.000 | 0.000 | 0.029 |
| 664.5 | E | 0.0639 0.0437 0.0000; -0.0437 0.0639 0.0000 | 0.002 | 0.002 | 0.000 | 0.000 | 0.000 | 0.000 | 0.001 |
| 679.4 | E | 0.0847 0.3033 0.0000; -0.3033 0.0847 0.0000 | 0.026 | 0.026 | 0.000 | 0.000 | 0.000 | 0.000 | 0.017 |
| 686.6 | A | 0.0000 0.0000 0.1413 | 0.000 | 0.000 | 0.005 | 0.000 | 0.000 | 0.000 | 0.002 |
| 1055.7 | E | -0.2162 0.1086 0.0000; -0.1086 -0.2162 0.0000 | 0.006 | 0.006 | 0.000 | 0.000 | 0.000 | 0.000 | 0.004 |
| 1061.8 | E | 0.2543 0.0593 0.0000; -0.0593 0.2543 0.0000 | 0.007 | 0.007 | 0.000 | 0.000 | 0.000 | 0.000 | 0.005 |
| 1062.6 | A | 0.0000 0.0001 -0.9259 | 0.000 | 0.000 | 0.091 | 0.000 | 0.000 | 0.000 | 0.030 |
| 1077.4 | A | 0.0000 0.0000 -0.2981 | 0.000 | 0.000 | 0.009 | 0.000 | 0.000 | 0.000 | 0.003 |
| 1089.8 | E | 0.2568 -0.8594 -0.0001; 0.8594 0.2568 0.0000 | 0.081 | 0.081 | 0.000 | 0.000 | 0.000 | 0.000 | 0.054 |
| 1100.2 | E | 0.1111 1.1076 0.0001; -1.1076 0.1111 0.0000 | 0.122 | 0.122 | 0.000 | 0.000 | 0.000 | 0.000 | 0.081 |
| 1113.3 | A | 0.0000 -0.0001 1.8208 | 0.000 | 0.000 | 0.319 | 0.000 | 0.000 | 0.000 | 0.106 |
| 1117.7 | E | 1.3852 1.1814 0.0001; -1.1814 1.3852 0.0001 | 0.317 | 0.317 | 0.000 | 0.000 | 0.000 | 0.000 | 0.211 |
| 1126.6 | A | 0.0000 0.0001 -1.6150 | 0.000 | 0.000 | 0.245 | 0.000 | 0.000 | 0.000 | 0.082 |
| 1135.0 | E | -1.2768 0.1281 0.0000; 0.1281 1.2768 0.0001 | 0.153 | 0.153 | 0.000 | 0.000 | 0.000 | 0.000 | 0.102 |
| 1140.6 | E | 0.5001 -0.0546 0.0000; -0.0546 -0.5001 0.0000 | 0.023 | 0.023 | 0.000 | 0.000 | 0.000 | 0.000 | 0.015 |
| 1161.3 | E | 0.2885 -0.4864 0.0000; 0.4864 0.2885 0.0000 | 0.028 | 0.028 | 0.000 | 0.000 | 0.000 | 0.000 | 0.019 |
| 1162.3 | A | 0.0000 0.0000 0.5978 | 0.000 | 0.000 | 0.032 | 0.000 | 0.000 | 0.000 | 0.011 |
| 1238.5 | A | 0.0000 0.0000 0.2893 | 0.000 | 0.000 | 0.007 | 0.000 | 0.000 | 0.000 | 0.002 |
| 1272.3 | A | 0.0000 0.0000 0.5900 | 0.000 | 0.000 | 0.026 | 0.000 | 0.000 | 0.000 | 0.009 |
| 1275.0 | A | 0.0000 0.0000 0.2783 | 0.000 | 0.000 | 0.006 | 0.000 | 0.000 | 0.000 | 0.002 |

With ε∞, the static permittivity is:

```
6.227  0.000  0.000
0.000  6.227  0.000
0.000  0.000  6.443
```

Its principal values are 6.23, 6.23 and 6.44, with a mean of 6.30, of which the lattice gives 56%. It is the value at fixed cell shape, harmonic and at 0 K.

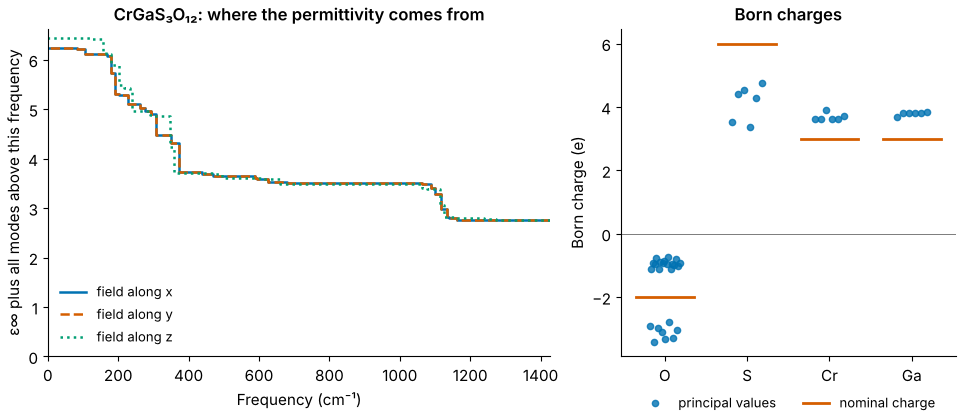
Left: the diagonal entries of the permittivity of ordering F1-3 (R3), as ε∞ plus what each real polar mode adds, summed from the highest mode down, so that they reach the static values at zero frequency. Right: the three principal values of the Born charge of each site, by element.

### Longitudinal modes

A long longitudinal wave of polarisation carries its own field, which stiffens it. For a wave along the unit vector q, the dynamical matrix gains 4π(e²/4πε₀) (q·p)(q·p)′/(V q·ε∞·q) between any two polar modes. The table has the polar modes' frequencies in cm⁻¹, in order, without that field and for waves along each axis. A row needn't be one mode throughout, since the field mixes them.

| No field | q along x | q along y | q along z |
| --- | --- | --- | --- |
| 83.8 | 83.8 | 83.8 | 83.8 |
| 83.8 | 83.9 | 83.9 | 83.8 |
| 107.0 | 107.0 | 107.0 | 107.0 |
| 107.0 | 107.8 | 107.8 | 107.0 |
| 121.0 | 121.0 | 121.0 | 121.1 |
| 123.3 | 123.3 | 123.3 | 123.3 |
| 123.3 | 123.3 | 123.3 | 123.3 |
| 127.0 | 127.0 | 127.0 | 127.0 |
| 156.0 | 156.0 | 156.0 | 156.0 |
| 156.0 | 156.0 | 156.0 | 156.0 |
| 156.8 | 156.8 | 156.8 | 158.9 |
| 164.4 | 164.4 | 164.4 | 165.1 |
| 167.4 | 167.4 | 167.4 | 167.4 |
| 167.4 | 167.7 | 167.7 | 167.4 |
| 178.8 | 178.8 | 178.8 | 178.8 |
| 178.8 | 180.6 | 180.6 | 178.8 |
| 180.6 | 181.5 | 181.5 | 183.1 |
| 190.3 | 190.3 | 190.3 | 190.3 |
| 190.3 | 198.0 | 198.0 | 190.3 |
| 203.4 | 203.4 | 203.4 | 203.4 |
| 203.4 | 203.5 | 203.5 | 203.4 |
| 203.5 | 203.7 | 203.7 | 208.8 |
| 215.7 | 215.7 | 215.7 | 217.2 |
| 226.6 | 226.6 | 226.6 | 226.6 |
| 226.6 | 230.9 | 230.9 | 226.6 |
| 234.4 | 234.4 | 234.4 | 235.0 |
| 239.4 | 239.4 | 239.4 | 249.5 |
| 261.9 | 261.9 | 261.9 | 261.9 |
| 261.9 | 263.2 | 263.2 | 261.9 |
| 264.8 | 264.8 | 264.8 | 264.8 |
| 276.5 | 276.5 | 276.5 | 276.5 |
| 276.5 | 277.7 | 277.7 | 276.5 |
| 291.3 | 291.3 | 291.3 | 291.9 |
| 291.9 | 291.9 | 291.9 | 291.9 |
| 291.9 | 293.2 | 293.2 | 293.3 |
| 301.4 | 301.4 | 301.4 | 301.8 |
| 308.3 | 308.3 | 308.3 | 308.3 |
| 308.3 | 319.6 | 319.6 | 308.3 |
| 325.1 | 325.1 | 325.1 | 325.1 |
| 346.1 | 346.1 | 346.1 | 350.8 |
| 350.8 | 350.8 | 350.8 | 350.8 |
| 350.8 | 354.4 | 354.4 | 352.3 |
| 358.8 | 358.8 | 358.8 | 372.8 |
| 372.8 | 372.8 | 372.8 | 372.8 |
| 372.8 | 409.6 | 409.6 | 406.4 |
| 438.5 | 438.5 | 438.5 | 438.5 |
| 438.5 | 442.4 | 442.4 | 438.5 |
| 457.1 | 457.1 | 457.1 | 457.1 |
| 457.1 | 458.0 | 458.0 | 457.1 |
| 462.4 | 462.4 | 462.4 | 462.5 |
| 468.8 | 468.8 | 468.8 | 468.8 |
| 468.8 | 471.1 | 471.1 | 468.8 |
| 473.0 | 473.0 | 473.0 | 474.8 |
| 475.9 | 475.9 | 475.9 | 476.4 |
| 487.8 | 487.8 | 487.8 | 487.8 |
| 487.8 | 489.8 | 489.8 | 487.8 |
| 493.9 | 493.9 | 493.9 | 500.7 |
| 589.0 | 589.0 | 589.0 | 589.0 |
| 589.0 | 592.0 | 592.0 | 589.0 |
| 595.2 | 595.2 | 595.2 | 595.2 |
| 595.2 | 596.0 | 596.0 | 595.2 |
| 603.1 | 603.1 | 603.1 | 604.3 |
| 606.8 | 606.8 | 606.8 | 607.4 |
| 624.4 | 624.4 | 624.4 | 624.4 |
| 624.4 | 624.8 | 624.8 | 624.4 |
| 624.8 | 628.9 | 628.9 | 626.0 |
| 629.8 | 629.8 | 629.8 | 629.8 |
| 629.8 | 631.7 | 631.7 | 629.8 |
| 633.3 | 633.3 | 633.3 | 633.4 |
| 660.5 | 660.5 | 660.5 | 664.5 |
| 664.5 | 664.5 | 664.5 | 664.5 |
| 664.5 | 664.7 | 664.7 | 669.8 |
| 679.4 | 679.4 | 679.4 | 679.4 |
| 679.4 | 682.4 | 682.4 | 679.4 |
| 686.6 | 686.6 | 686.6 | 687.4 |
| 1055.7 | 1055.7 | 1055.7 | 1055.7 |
| 1055.7 | 1056.0 | 1056.0 | 1055.7 |
| 1061.8 | 1061.8 | 1061.8 | 1061.8 |
| 1061.8 | 1062.2 | 1062.2 | 1061.8 |
| 1062.6 | 1062.6 | 1062.6 | 1067.6 |
| 1077.4 | 1077.4 | 1077.4 | 1078.0 |
| 1089.8 | 1089.8 | 1089.8 | 1089.8 |
| 1089.8 | 1092.0 | 1092.0 | 1089.8 |
| 1100.2 | 1100.2 | 1100.2 | 1100.2 |
| 1100.2 | 1104.3 | 1104.3 | 1100.2 |
| 1113.3 | 1113.3 | 1113.3 | 1117.7 |
| 1117.7 | 1117.7 | 1117.7 | 1117.7 |
| 1117.7 | 1126.6 | 1126.6 | 1120.5 |
| 1126.6 | 1129.1 | 1129.1 | 1135.0 |
| 1135.0 | 1135.0 | 1135.0 | 1135.0 |
| 1135.0 | 1140.0 | 1140.0 | 1140.6 |
| 1140.6 | 1140.6 | 1140.6 | 1140.6 |
| 1140.6 | 1159.2 | 1159.2 | 1159.2 |
| 1161.3 | 1161.3 | 1161.3 | 1161.3 |
| 1161.3 | 1162.3 | 1162.3 | 1161.3 |
| 1162.3 | 1238.5 | 1238.5 | 1227.7 |
| 1238.5 | 1268.7 | 1268.7 | 1246.7 |
| 1272.3 | 1272.3 | 1272.3 | 1274.5 |
| 1275.0 | 1275.0 | 1275.0 | 1304.9 |

The Lyddane–Sachs–Teller relation checks the bookkeeping: the product of the squared frequencies with the field, over that without it, has to equal ε(0)/ε∞ along q. Along x the product is 2.249, and 6.227/2.769 = 2.249. Along y the product is 2.249, and 6.227/2.769 = 2.249. Along z the product is 2.339, and 6.443/2.755 = 2.339.

Over all directions the highest polar vibration reaches 1305 cm⁻¹, against 1275 without the field.

### Error bars

The response was calculated again on the same structure on a mesh of 3×3×3, to see how much rests on the k-points. That run printed:

```
  ε∞ (high-frequency dielectric tensor):
        2.769109    -0.000000     0.000000
       -0.000000     2.769109     0.000001
        0.000000     0.000001     2.756775
  Born effective charges Z* (e; rows j = field, columns β = displacement):
    site 0:
        -1.83413   -0.00412   -1.08415
        -0.13236   -0.97602   -0.04532
        -0.74068    0.10392   -2.13518
    site 1:
        -1.13142   -0.27339    0.50276
        -0.40161   -1.67892    0.96164
         0.46024    0.58956   -2.13500
    site 2:
        -1.24973    0.46983    0.58146
         0.34164   -1.56034   -0.91615
         0.28047   -0.69330   -2.13526
    site 3:
        -1.44058    0.96120   -0.46866
         0.72110   -2.42313    0.71918
        -0.49106    1.09497   -1.27370
    site 4:
        -1.44892   -0.72584   -0.38859
        -0.96593   -2.41450   -0.76568
        -0.70286   -0.97295   -1.27400
    site 5:
        -2.90588    0.12481    0.85723
        -0.11533   -0.95775    0.04633
         1.19384   -0.12217   -1.27379
    site 6:
        -2.56340    0.51629   -0.56566
         0.53466   -1.16202    0.06683
        -0.75631    0.12631   -1.24918
    site 7:
        -1.96741   -0.87876    0.34060
        -0.86042   -1.75813    0.45642
         0.48745    0.59179   -1.24906
    site 8:
        -1.05735    0.33495    0.22501
         0.35329   -2.66800   -0.52339
         0.26882   -0.71825   -1.24925
    site 9:
        -1.02664    0.47692   -0.48045
         0.25272   -1.89345    0.95937
        -0.32742    1.06789   -1.96287
    site 10:
        -1.36066   -0.44550   -0.59059
        -0.66967   -1.55911   -0.89580
        -0.76111   -0.81751   -1.96319
    site 11:
        -1.99261    0.30487    1.07111
         0.08067   -0.92736   -0.06346
         1.08854   -0.25025   -1.96299
    site 12:
        -2.82006    0.55225   -0.70731
         0.31470   -0.98018    0.02488
        -1.11780    0.17231   -1.19886
    site 13:
        -1.81551   -0.89468    0.37509
        -1.13229   -1.98490    0.60004
         0.70798    0.88180   -1.19868
    site 14:
        -1.06482    0.69881    0.33220
         0.46121   -2.73532   -0.62509
         0.40973   -1.05428   -1.19895
    site 15:
        -1.52975   -0.34965   -0.56239
        -0.53352   -1.49177   -0.69382
        -0.57900   -0.65684   -1.81506
    site 16:
        -1.88387    0.32910    0.88209
         0.14523   -1.13780   -0.14005
         0.85835   -0.17290   -1.81491
    site 17:
        -1.11886    0.29635   -0.31965
         0.11248   -1.90291    0.83394
        -0.27935    0.82983   -1.81480
    site 18:
        -1.03983   -0.41775    0.63258
        -0.50211   -1.66053    1.08069
         0.54527    0.87147   -2.35348
    site 19:
        -1.10701    0.54080    0.61965
         0.45645   -1.59303   -1.08808
         0.48211   -0.90786   -2.35381
    site 20:
        -1.90342    0.00350   -1.25215
        -0.08089   -0.79670    0.00763
        -1.02731    0.03664   -2.35372
    site 21:
        -1.48534    0.90840   -0.41610
         0.57753   -2.19188    0.57154
        -0.37535    0.79886   -1.28538
    site 22:
        -1.37173   -0.51188   -0.28698
        -0.84274   -2.30526   -0.64631
        -0.50425   -0.72466   -1.28560
    site 23:
        -2.65862    0.09979    0.70308
        -0.23110   -1.01855    0.07463
         0.87953   -0.07433   -1.28544
    site 24:
         4.39430   -0.66064    0.26174
         0.46112    3.68219   -0.28465
        -0.40357   -0.44170    4.36920
    site 25:
         3.94659   -0.20257   -0.37740
         0.91913    4.12981   -0.08442
        -0.18059    0.57033    4.36929
    site 26:
         3.77375   -0.81935    0.11550
         0.30231    4.30264    0.36902
         0.58427   -0.12875    4.36930
    site 27:
         4.18476   -0.61629   -0.32857
         0.65374    4.34669   -0.03227
        -0.52911    1.00544    3.85572
    site 28:
         4.29004   -0.71452    0.13622
         0.55538    4.24142    0.30072
         1.13535   -0.04442    3.85571
    site 29:
         4.32247   -0.57418    0.19222
         0.69586    4.20915   -0.26830
        -0.60606   -0.96097    3.85555
    site 30:
         3.61049    0.19344    0.00001
        -0.19344    3.61049   -0.00003
        -0.00002   -0.00002    3.90600
    site 31:
         3.62429    0.48214    0.00004
        -0.48214    3.62429   -0.00002
        -0.00004    0.00000    3.71660
    site 32:
         3.80964    0.42710    0.00004
        -0.42710    3.80964   -0.00000
        -0.00003    0.00002    3.69849
    site 33:
         3.82121    0.36857    0.00003
        -0.36857    3.82121   -0.00001
        -0.00003    0.00001    3.82629
  Z* charge neutrality: 3.938e-4 e pre-enforcement
```

Its mean ε∞ is 2.7650, and its Born charges differ from the first run's by at most 0.001 e.

The mean of ε∞ is 2.76 ± 0.01. Worked out again, it changes by 0.001 with the field's response from the other k-mesh.

The mean static permittivity is 6.30 ± 0.02. Worked out again, it changes by 0.014 with every frequency raised by 0.03%, as the tests moved the first frozen mode, with its noise added in quadrature; by 0.001 with the field's response from the other k-mesh. In quadrature those give 0.014.

The error bars are numerical, and rounded up. They leave out the functional's own error, which is usually the larger, and all effects of temperature.

Weighted over these orderings, which stand for 97% of the polymorph, the mean of ε∞ is 2.76 ± 0.01, with a spread among them of 0.00, and that of the static permittivity is 6.3 ± 0.1, with a spread among them of 0.0.

```
Our DFT code, HSE06 with spin, ε∞ and the Born charges: 34 atoms (R-3 at rest), 3×3×2 k-points, 500 eV, 68 s on one NVIDIA GB200 GPU
Our DFT code, HSE06 with spin, ε∞ and the Born charges on the finer mesh: 34 atoms (R-3 at rest), 3×3×3 k-points, 500 eV, 89 s on one NVIDIA GB200 GPU
Our DFT code, HSE06 with spin, ε∞ and the Born charges: 34 atoms (R3 at rest), 3×3×2 k-points, 500 eV, 69 s on one NVIDIA GB200 GPU
Our DFT code, HSE06 with spin, ε∞ and the Born charges on the finer mesh: 34 atoms (R3 at rest), 3×3×3 k-points, 500 eV, 89 s on one NVIDIA GB200 GPU
```

## Limits

The static value is harmonic, at 0 K and fixed cell shape, and leaves out any conduction by ions or electrons.
